# Growing a film: the amorphous limit and substrates: Sn2B2OF8, polymorph S4

The nominal charges in Sn2B2OF8 are Sn +2, B +3, O -2 and F -1.

Five copies of S1, of 104 atoms each, were melted in the learned potential at 1600 K, which is superheated and no melting point, and held there for 8 ps. Each liquid was relaxed as it stood, and also cooled from 1200 to 320 K at 27.5 K/ps and then relaxed.

To melt it, the crystal was expanded and heated in steps. The slowest element's mean square displacement in each step, as the median of the five, and then in each held liquid over its second half:
```
1200 K  2.32 Å²
1600 K  6.00 Å²
in the liquids: 5.4 5.2 9.6 12.2 9.3 Å²
```

Energies in meV/atom at 0 K. Strongest Bragg peak (S1 has 0.77; above 0.5 not counted as a glass). Share of the nominal anions bonded to another one.
```
melt  quench   E - E(S1)  V/V(S1)  Bragg peak  paired anions
   1  at once      +67.8     1.15        0.11           0.00
   2  at once      +55.4     1.14        0.12           0.00
   3  at once      +76.3     1.22        0.12           0.00
   4  at once      +63.0     1.21        0.11           0.00
   5  at once      +59.3     1.16        0.16           0.00
   1  cooled       +57.0     1.22        0.18           0.00
   2  cooled       +43.5     1.18        0.13           0.00
   3  cooled       +51.0     1.20        0.12           0.00
   4  cooled       +40.1     1.18        0.14           0.00
   5  cooled       +47.8     1.16        0.12           0.00
at once: 5 glasses, lowest +55.4, mean +64.4, standard deviation 8.1
cooled: 5 glasses, lowest +40.1, mean +47.9, standard deviation 6.6
```

The samples are small and were cooled in picoseconds, so a real amorphous film would lie lower, and the limit is an upper bound. The standard deviation is between melts, and leaves out the error of the potential. Only lattices were compared, with nothing calculated of the interface or of reactions at it. Matches in large cells often arise by chance.

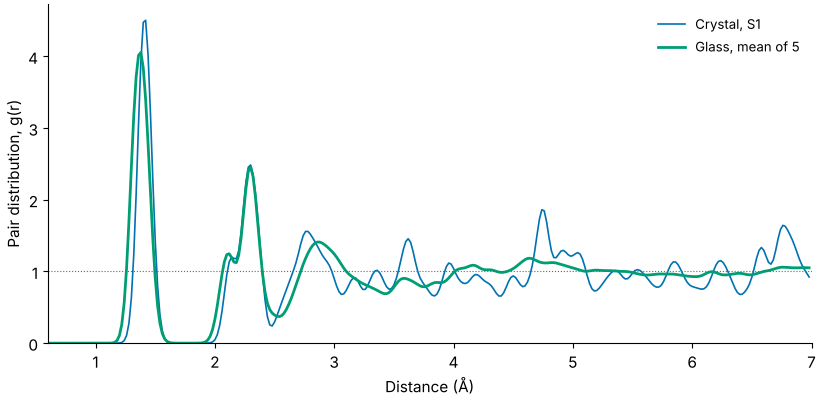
The pair distribution of all atoms in S1 and in the cooled glasses, broadened by 0.05 Å.

Each close polymorph's matches follow. Planes are indexed in the conventional cell on the first line, and a positive strain stretches the film.

```
S4: P1, a b c 4.564 6.691 11.488, angles 87.6 84.7 70.3, from DFT
substrate  face        film plane  cells, film:substrate  area (Å²)  film's strains (%)
GaP        (1 1 1)     (1 1 0)                       1:6       76.9  +1.04 -1.28
Cu         (1 1 1)     (1 1 0)                      1:14       76.9  +1.04 -1.28
Si         (1 1 1)     (1 1 0)                       1:6       76.7  +0.95 -1.36
CaF2       (1 1 1)     (1 1 0)                       1:6       76.1  +0.55 -1.76
InP        (0 0 1)     (0 1 0)                       2:6      104.0  +2.07 -2.45
MgO        (0 0 1)     (0 1 0)                      2:12      105.2  +2.66 -1.89
substrates that match: 8 of 29, the first 6 shown
```

```
S6: P1, a b c 4.526 6.526 6.686, angles 61.7 70.8 85.0, from DFT
substrate  face        film plane  cells, film:substrate  area (Å²)  film's strains (%)
Si         (1 1 1)     (1 0 0)                       1:3       38.4  +2.13 -2.20
GaP        (1 1 1)     (1 0 0)                       1:3       38.4  +2.22 -2.12
Cu         (1 1 1)     (1 0 0)                       1:7       38.4  +2.22 -2.12
CaF2       (1 1 1)     (1 0 0)                       1:3       38.1  +1.73 -2.59
SrTiO3     (1 1 0)     (1 1 1)                       1:2       43.0  +2.41 -1.18
MgF2       (1 1 0)     (0 1 1)                       2:3       59.1  +0.90 -1.61
substrates that match: 7 of 29, the first 6 shown
```

```
S5: P1, a b c 4.543 6.522 11.141, angles 86.9 86.7 85.0, from DFT
substrate  face        film plane  cells, film:substrate  area (Å²)  film's strains (%)
ZnO        (0 0 0 1)   (1 0 0)                       1:8       72.3  +2.63 -2.88
MgO        (1 1 0)     (0 1 0)                       2:8       99.2  +0.50 -2.38
MgF2       (1 1 0)     (0 1 -1)                      2:6      118.1  +0.76 -1.89
LiNbO3     (0 0 0 1)   (0 1 1)                       2:5      113.3  +1.47 -2.51
TiO2       (1 1 0)     (0 1 1)                       2:6      114.8  +2.84 -2.57
substrates that match: 5 of 29
```

```
S1: P1, a b c 4.613 6.523 6.691, angles 114.1 110.1 95.5, from DFT
substrate  face        film plane  cells, film:substrate  area (Å²)  film's strains (%)
Si         (1 1 1)     (1 0 -1)                      1:3       38.4  +2.16 -2.24
GaP        (1 1 1)     (1 0 -1)                      1:3       38.4  +2.24 -2.16
Cu         (1 1 1)     (1 0 -1)                      1:7       38.4  +2.24 -2.15
CaF2       (1 1 1)     (1 0 -1)                      1:3       38.1  +1.75 -2.63
SrTiO3     (1 1 0)     (1 -1 0)                      1:2       43.0  +2.44 -0.83
MgF2       (1 1 0)     (0 1 -1)                      2:3       59.1  -0.09 -2.32
substrates that match: 7 of 29, the first 6 shown
```

```
F1: P1, a b c 6.659 6.956 8.736, angles 108.8 90.9 113.3, from DFT, at this ordering's positions with shared sites taken as one
substrate  face        film plane  cells, film:substrate  area (Å²)  film's strains (%)
TiO2       (1 1 0)     (0 1 0)                       1:3       57.4  +1.52 -2.82
BaF2       (0 0 1)     (1 0 0)                       2:6      114.1  +0.08 -0.94
KCl        (0 0 1)     (1 0 0)                       2:6      116.5  +1.12 +0.09
AlN        (0 0 0 1)   (0 1 0)                      2:14      116.6  +1.97 -1.68
Cu         (1 1 1)     (0 1 0)                      2:21      115.3  +1.12 -1.99
LiF        (0 0 1)     (1 0 0)                      2:15      118.6  +2.06 +1.02
substrates that match: 9 of 29, the first 6 shown
```

```
S9: P1, a b c 4.628 6.753 22.365, angles 89.8 84.2 76.5, from DFT
substrate  face        film plane  cells, film:substrate  area (Å²)  film's strains (%)
MgF2       (1 1 0)     (0 0 1)                       2:3       59.1  -0.95 -1.89
KBr        (0 0 1)     (0 1 -1)                      1:5      106.8  +1.73 -1.65
CdTe       (0 0 1)     (0 1 -1)                      1:5      106.4  +1.52 -1.85
TiO2       (0 0 1)     (0 1 -1)                      1:5      105.0  +0.86 -2.49
substrates that match: 4 of 29
```

```
S11: P1, a b c 4.597 6.757 22.401, angles 89.8 84.2 76.5, from DFT
substrate  face        film plane  cells, film:substrate  area (Å²)  film's strains (%)
MgF2       (1 1 0)     (0 0 1)                       2:3       59.1  -0.73 -1.48
CdTe       (0 0 1)     (0 1 -1)                      1:5      106.4  +1.78 -1.56
KBr        (0 0 1)     (0 1 1)                       1:5      106.8  +1.40 -1.94
TiO2       (0 0 1)     (0 1 -1)                      1:5      105.0  +1.12 -2.20
substrates that match: 4 of 29
```

```
S2: P-1, a b c 4.686 6.453 11.453, angles 86.0 87.0 84.4, from DFT
substrate  face        film plane  cells, film:substrate  area (Å²)  film's strains (%)
CdTe       (1 1 0)     (0 1 1)                       1:2       60.2  +2.32 -1.56
Al2O3      (1 0 -1 0)  (0 1 1)                       1:1       61.6  +1.72 +1.29
MgO        (0 0 1)     (0 1 0)                      2:12      105.2  +0.80 -2.66
KBr        (0 0 1)     (0 1 0)                       2:5      106.8  +2.69 -2.94
substrates that match: 4 of 29
```

```
S23: P2_1, a b c 6.753 7.428 7.068, angles 90.0 102.8 90.0, from DFT
substrate  face        film plane  cells, film:substrate  area (Å²)  film's strains (%)
BaF2       (1 1 1)     (1 0 -1)                      1:4       65.8  +1.66 +1.08
Cu         (1 1 1)     (1 0 -1)                     1:12       65.9  +1.68 +1.10
GaP        (1 1 1)     (0 1 0)                       2:7       89.7  -0.84 -2.86
Si         (1 1 1)     (0 1 0)                       2:7       89.5  -0.92 -2.95
TiO2       (0 0 1)     (1 0 0)                       2:5      105.0  +2.52 -2.46
Au         (1 1 1)     (1 0 0)                      2:15      109.3  +2.62 +1.47
substrates that match: 8 of 29, the first 6 shown
```

```
S76: P1, a b c 4.709 10.952 11.383, angles 117.2 91.0 95.0, from DFT
substrate  face        film plane  cells, film:substrate  area (Å²)  film's strains (%)
Pt         (1 1 1)     (0 1 0)                       1:8       53.5  +2.36 -2.55
KBr        (0 0 1)     (0 1 0)                       2:5      106.8  +1.76 -2.06
CdTe       (0 0 1)     (0 1 0)                       2:5      106.4  +1.55 -2.27
InP        (0 0 1)     (0 0 1)                       2:6      104.0  +2.37 -1.18
MgF2       (0 0 1)     (0 1 0)                       2:5      105.6  +1.16 -2.64
TiO2       (0 0 1)     (0 1 0)                       2:5      105.0  +0.89 -2.90
substrates that match: 7 of 29, the first 6 shown
```

```
S93: Cc, a b c 4.639 13.492 11.510, angles 90.0 100.5 90.0, from DFT
substrate  face        film plane  cells, film:substrate  area (Å²)  film's strains (%)
CdTe       (1 1 0)     (0 2 1)                       1:2       60.2  +0.08 -1.63
TiO2       (0 0 1)     (0 0 1)                       2:3       63.0  +1.90 -1.22
MgF2       (0 0 1)     (0 0 1)                       2:3       63.3  +2.18 -0.95
Al2O3      (1 0 -1 0)  (0 2 1)                       1:1       61.6  +2.55 -1.79
KBr        (0 0 1)     (0 0 1)                       2:3       64.1  +2.78 -0.37
substrates that match: 5 of 29
```

```
S108: P-1, a b c 7.025 7.285 7.583, angles 91.4 100.6 104.1, from DFT
substrate  face        film plane  cells, film:substrate  area (Å²)  film's strains (%)
Au         (1 1 1)     (1 -1 0)                      1:9       65.6  +1.50 -1.74
Ge         (1 1 1)     (0 1 -1)                      1:5       69.2  +1.94 -2.26
GaAs       (1 1 1)     (0 1 -1)                      1:5       69.1  +1.85 -2.34
Cu         (1 1 1)     (0 1 0)                      2:19      104.3  +2.63 -2.95
MgO        (1 1 0)     (1 0 0)                       2:9      111.5  +2.05 -1.04
Pt         (1 1 1)     (1 0 0)                      2:17      113.6  +2.15 +0.70
substrates that match: 6 of 29
```

```
S195: P2_1, a b c 6.596 7.297 8.013, angles 90.0 106.8 90.0, from DFT
substrate  face        film plane  cells, film:substrate  area (Å²)  film's strains (%)
Cu         (1 1 1)     (0 1 1)                      1:13       71.4  +1.30 +0.90
TiO2       (1 1 0)     (0 0 1)                       2:5       95.6  +1.11 -1.74
BaF2       (1 1 1)     (0 1 0)                       2:6       98.8  -0.34 -2.05
CaF2       (1 1 0)     (0 1 0)                       2:5      103.6  +2.22 +0.15
Si         (1 1 0)     (0 1 0)                       2:5      104.4  +2.63 +0.55
GaP        (1 1 0)     (0 1 0)                       2:5      104.6  +2.72 +0.63
substrates that match: 8 of 29, the first 6 shown
```

Those substrates' conventional cells, in Å, as relaxed in r²SCAN+rVV10:
```
GaP      F-43m     5.439 5.439 5.439
Cu       Fm-3m     3.561 3.561 3.561
Si       Fd-3m     5.434 5.434 5.434
CaF2     Fm-3m     5.413 5.413 5.413
InP      F-43m     5.887 5.887 5.887
MgO      Fm-3m     4.187 4.187 4.187
SrTiO3   Pm-3m     3.897 3.897 3.897
MgF2     P4_2/mnm  4.595 4.595 3.030
ZnO      P6_3mc    3.231 3.231 5.201
LiNbO3   R3c       5.115 5.115 13.844
TiO2     P4_2/mnm  4.583 4.583 2.951
BaF2     Fm-3m     6.166 6.166 6.166
KCl      Fm-3m     6.230 6.230 6.230
AlN      P6_3mc    3.101 3.101 4.969
LiF      Fm-3m     3.977 3.977 3.977
KBr      Fm-3m     6.537 6.537 6.537
CdTe     F-43m     6.523 6.523 6.523
Al2O3    R-3c      4.750 4.750 12.962
Au       Fm-3m     4.103 4.103 4.103
Pt       Fm-3m     3.929 3.929 3.929
Ge       Fd-3m     5.654 5.654 5.654
GaAs     F-43m     5.649 5.649 5.649
```
